# Molecular dynamics: survival, melting and thermal motion: Os5Pd3, polymorph S1

Os5Pd3 is treated as an alloy, with no charges.

Classical molecular dynamics in a learned interatomic potential, by velocity Verlet with stochastic rescaling of the velocities and of the cell, which sample the constant-temperature, constant-pressure ensemble. It asks whether the structure survives heat, where it melts, and how its atoms move. The nuclei are classical, which overstates the heat capacity and the expansion of light or stiffly bound atoms near room temperature, and understates their motion. The potential has no explicit electrons. The runs last tens of picoseconds in small boxes, so surviving them shows that nothing happens quickly, and says nothing of slow decomposition.

## The box

Relaxed again in the learned potential, the cell has 16 atoms, with a = 2.736, b = 2.736 and c = 35.156 Å, α = 90.0°, β = 92.2° and γ = 120.0°. Its volume is 14.230 Å³ per atom, the same as in r²SCAN+rVV10. This is the smallest cell with its shortest edges, and all directions below refer to it.

| Atom | Element | x | y | z |
| --- | --- | --- | --- | --- |
| 1 | Pd | 0.4789 | 0.2395 | 0.7184 |
| 2 | Pd | 0.0594 | 0.5297 | 0.5892 |
| 3 | Pd | 0.7694 | 0.8847 | 0.6540 |
| 4 | Pd | 0.1884 | 0.5942 | 0.7826 |
| 5 | Pd | 0.8981 | 0.9491 | 0.8472 |
| 6 | Pd | 0.2746 | 0.6373 | 0.9120 |
| 7 | Os | 0.8132 | 0.4066 | 0.2198 |
| 8 | Os | 0.3567 | 0.6784 | 0.0351 |
| 9 | Os | 0.7311 | 0.3655 | 0.0966 |
| 10 | Os | 0.4390 | 0.7195 | 0.1584 |
| 11 | Os | 0.9773 | 0.4886 | 0.4659 |
| 12 | Os | 0.5208 | 0.7604 | 0.2812 |
| 13 | Os | 0.8950 | 0.4475 | 0.3425 |
| 14 | Os | 0.6029 | 0.8015 | 0.4044 |
| 15 | Os | 0.6839 | 0.8419 | 0.5258 |
| 16 | Os | 0.6500 | 0.3250 | 0.9751 |

It was repeated 6×5×1 times, which gives 480 atoms and a box 11.8 Å wide at its narrowest. The time step was 3 fs, set by the lightest atom.

## Heating until it flows

Three independent runs began at 100 K and were heated at 20 K/ps at zero pressure, with the cell free to change size and shape. The first run's table has every element. Each row is a mean over 2 ps. An element's order is the projection of its 20 strongest Bragg amplitudes on those of the crystal at rest, Re Σ F(hkl) F₀(hkl)* / Σ |F₀(hkl)|². Vibration lowers it gently, and melting takes it to 0. Its move is the mean squared shift, in Å², of its atoms' mean positions since two rows before. The order counts as lost from where its mean over the atoms stays under 0.25, which sliding layers or turning groups can bring about too. The box flows from where every element's move stays over 1.5 Å².

| T (K) | Enthalpy (meV/atom) | V (Å³/atom) | Pd order | Os order | Mean order | Pd move | Os move |
| --- | --- | --- | --- | --- | --- | --- | --- |
| 120 | 0.0 | 14.267 | 0.99 | 1.00 | 0.99 | 0.00 | 0.00 |
| 160 | 9.0 | 14.270 | 0.99 | 0.99 | 0.99 | 0.00 | 0.00 |
| 199 | 20.2 | 14.286 | 0.99 | 0.99 | 0.99 | 0.00 | 0.00 |
| 239 | 31.0 | 14.298 | 0.99 | 0.99 | 0.99 | 0.00 | 0.00 |
| 279 | 40.5 | 14.309 | 0.98 | 0.99 | 0.99 | 0.00 | 0.00 |
| 319 | 48.8 | 14.317 | 0.98 | 0.99 | 0.99 | 0.00 | 0.00 |
| 358 | 60.9 | 14.339 | 0.98 | 0.99 | 0.98 | 0.00 | 0.00 |
| 398 | 70.2 | 14.357 | 0.97 | 0.99 | 0.98 | 0.00 | 0.00 |
| 438 | 82.7 | 14.371 | 0.97 | 0.99 | 0.98 | 0.00 | 0.00 |
| 478 | 96.3 | 14.367 | 0.97 | 0.98 | 0.98 | 0.00 | 0.00 |
| 518 | 104.3 | 14.385 | 0.97 | 0.98 | 0.98 | 0.00 | 0.00 |
| 557 | 110.1 | 14.387 | 0.96 | 0.98 | 0.97 | 0.00 | 0.00 |
| 597 | 125.9 | 14.407 | 0.96 | 0.98 | 0.97 | 0.00 | 0.00 |
| 637 | 136.0 | 14.421 | 0.96 | 0.98 | 0.97 | 0.00 | 0.00 |
| 677 | 145.5 | 14.424 | 0.96 | 0.98 | 0.97 | 0.00 | 0.00 |
| 716 | 154.8 | 14.453 | 0.95 | 0.98 | 0.97 | 0.00 | 0.00 |
| 756 | 165.6 | 14.470 | 0.95 | 0.97 | 0.96 | 0.00 | 0.00 |
| 796 | 176.0 | 14.476 | 0.94 | 0.97 | 0.96 | 0.00 | 0.00 |
| 836 | 186.5 | 14.484 | 0.94 | 0.97 | 0.96 | 0.00 | 0.00 |
| 876 | 204.3 | 14.500 | 0.94 | 0.97 | 0.96 | 0.00 | 0.00 |
| 915 | 207.0 | 14.506 | 0.94 | 0.97 | 0.96 | 0.00 | 0.00 |
| 955 | 219.0 | 14.523 | 0.94 | 0.97 | 0.96 | 0.00 | 0.00 |
| 995 | 229.9 | 14.531 | 0.93 | 0.96 | 0.95 | 0.00 | 0.00 |
| 1035 | 247.2 | 14.561 | 0.93 | 0.96 | 0.95 | 0.00 | 0.00 |
| 1074 | 249.7 | 14.580 | 0.93 | 0.96 | 0.95 | 0.00 | 0.00 |
| 1114 | 264.5 | 14.591 | 0.91 | 0.96 | 0.94 | 0.00 | 0.00 |
| 1154 | 272.7 | 14.606 | 0.91 | 0.96 | 0.94 | 0.00 | 0.00 |
| 1194 | 287.7 | 14.603 | 0.91 | 0.96 | 0.94 | 0.00 | 0.00 |
| 1234 | 296.8 | 14.637 | 0.90 | 0.95 | 0.93 | 0.00 | 0.00 |
| 1273 | 313.2 | 14.660 | 0.90 | 0.95 | 0.93 | 0.00 | 0.00 |
| 1313 | 317.8 | 14.659 | 0.89 | 0.95 | 0.93 | 0.01 | 0.00 |
| 1353 | 341.9 | 14.700 | 0.88 | 0.95 | 0.92 | 0.01 | 0.00 |
| 1393 | 352.5 | 14.707 | 0.88 | 0.95 | 0.92 | 0.00 | 0.00 |
| 1433 | 350.4 | 14.695 | 0.90 | 0.95 | 0.93 | 0.01 | 0.01 |
| 1472 | 374.8 | 14.746 | 0.89 | 0.94 | 0.92 | 0.00 | 0.00 |
| 1512 | 373.6 | 14.735 | 0.88 | 0.94 | 0.92 | 0.01 | 0.00 |
| 1552 | 388.2 | 14.758 | 0.87 | 0.94 | 0.91 | 0.01 | 0.00 |
| 1592 | 395.0 | 14.760 | 0.88 | 0.93 | 0.91 | 0.01 | 0.00 |
| 1631 | 413.1 | 14.779 | 0.87 | 0.93 | 0.91 | 0.01 | 0.00 |
| 1671 | 423.5 | 14.795 | 0.86 | 0.93 | 0.91 | 0.00 | 0.00 |
| 1711 | 450.8 | 14.854 | 0.85 | 0.92 | 0.90 | 0.01 | 0.00 |
| 1751 | 447.5 | 14.826 | 0.85 | 0.92 | 0.89 | 0.02 | 0.01 |
| 1791 | 451.6 | 14.835 | 0.85 | 0.93 | 0.90 | 0.01 | 0.00 |
| 1830 | 460.9 | 14.844 | 0.84 | 0.93 | 0.90 | 0.02 | 0.01 |
| 1870 | 493.6 | 14.911 | 0.82 | 0.92 | 0.88 | 0.01 | 0.01 |
| 1910 | 500.7 | 14.924 | 0.84 | 0.93 | 0.90 | 0.01 | 0.00 |
| 1950 | 504.1 | 14.931 | 0.81 | 0.92 | 0.88 | 0.03 | 0.01 |
| 1989 | 521.8 | 14.948 | 0.81 | 0.92 | 0.88 | 0.01 | 0.00 |
| 2029 | 520.5 | 14.976 | 0.82 | 0.92 | 0.88 | 0.02 | 0.01 |
| 2069 | 549.1 | 14.983 | 0.81 | 0.91 | 0.87 | 0.02 | 0.00 |
| 2109 | 559.8 | 15.001 | 0.79 | 0.91 | 0.86 | 0.01 | 0.00 |
| 2149 | 556.9 | 14.987 | 0.79 | 0.90 | 0.86 | 0.01 | 0.01 |
| 2188 | 562.6 | 15.000 | 0.82 | 0.91 | 0.88 | 0.01 | 0.00 |
| 2228 | 599.1 | 15.091 | 0.79 | 0.90 | 0.86 | 0.01 | 0.00 |
| 2268 | 595.6 | 15.090 | 0.77 | 0.90 | 0.85 | 0.01 | 0.00 |
| 2308 | 612.8 | 15.086 | 0.78 | 0.91 | 0.86 | 0.02 | 0.00 |
| 2347 | 628.3 | 15.141 | 0.76 | 0.89 | 0.84 | 0.02 | 0.01 |
| 2387 | 625.5 | 15.130 | 0.73 | 0.88 | 0.83 | 0.02 | 0.00 |
| 2427 | 645.4 | 15.137 | 0.66 | 0.87 | 0.79 | 0.05 | 0.01 |
| 2467 | 655.7 | 15.144 | 0.47 | 0.75 | 0.65 | 0.33 | 0.07 |
| 2507 | 682.4 | 15.199 | 0.40 | 0.75 | 0.62 | 0.21 | 0.04 |
| 2546 | 698.0 | 15.265 | 0.39 | 0.78 | 0.63 | 0.46 | 0.01 |
| 2586 | 707.2 | 15.249 | 0.40 | 0.75 | 0.62 | 0.40 | 0.00 |
| 2626 | 702.6 | 15.230 | 0.42 | 0.75 | 0.63 | 0.04 | 0.00 |
| 2666 | 723.1 | 15.260 | 0.35 | 0.74 | 0.60 | 0.04 | 0.00 |
| 2705 | 737.8 | 15.311 | 0.34 | 0.73 | 0.59 | 0.10 | 0.00 |
| 2745 | 788.9 | 15.477 | 0.34 | 0.82 | 0.64 | 0.34 | 0.03 |
| 2785 | 846.0 | 15.800 | 0.05 | 0.68 | 0.44 | 3.72 | 0.08 |
| 2825 | 865.7 | 15.876 | 0.03 | 0.69 | 0.45 | 8.75 | 0.06 |
| 2865 | 884.5 | 16.016 | -0.01 | 0.61 | 0.38 | 12.74 | 0.05 |
| 2904 | 920.4 | 16.025 | 0.02 | 0.65 | 0.41 | 17.01 | 0.01 |
| 2944 | 952.5 | 16.122 | 0.02 | 0.63 | 0.40 | 18.37 | 0.09 |
| 2984 | 943.2 | 16.068 | 0.02 | 0.68 | 0.43 | 15.20 | 0.06 |
| 3024 | 941.7 | 16.138 | 0.00 | 0.65 | 0.40 | 14.46 | 0.13 |
| 3064 | 965.7 | 16.104 | -0.01 | 0.51 | 0.31 | 16.08 | 0.17 |
| 3103 | 980.0 | 16.208 | 0.01 | 0.44 | 0.28 | 18.23 | 0.12 |
| 3143 | 979.7 | 16.213 | -0.01 | 0.51 | 0.31 | 15.48 | 0.01 |
| 3183 | 999.5 | 16.206 | -0.01 | 0.58 | 0.36 | 15.92 | 0.08 |
| 3223 | 1016.4 | 16.212 | 0.00 | 0.55 | 0.34 | 18.14 | 0.11 |
| 3262 | 1036.4 | 16.192 | 0.03 | 0.63 | 0.40 | 22.30 | 0.08 |
| 3302 | 1047.0 | 16.288 | 0.03 | 0.66 | 0.43 | 26.02 | 0.05 |
| 3342 | 1050.8 | 16.323 | 0.02 | 0.58 | 0.37 | 21.42 | 0.03 |
| 3382 | 1095.9 | 16.402 | 0.02 | 0.62 | 0.40 | 24.28 | 0.08 |
| 3422 | 1088.6 | 16.333 | 0.01 | 0.60 | 0.38 | 23.14 | 0.23 |
| 3461 | 1137.9 | 16.492 | 0.02 | 0.60 | 0.38 | 19.98 | 0.06 |
| 3501 | 1158.4 | 16.557 | 0.03 | 0.58 | 0.37 | 20.89 | 0.07 |
| 3541 | 1188.5 | 16.607 | 0.02 | 0.44 | 0.28 | 21.99 | 0.31 |
| 3581 | 1218.3 | 16.665 | 0.04 | 0.44 | 0.29 | 24.66 | 0.40 |
| 3620 | 1210.9 | 16.668 | 0.04 | 0.49 | 0.32 | 22.92 | 0.63 |
| 3660 | 1253.9 | 16.748 | 0.04 | 0.38 | 0.25 | 23.39 | 1.67 |
| 3700 | 1262.2 | 16.635 | 0.04 | 0.38 | 0.25 | 25.45 | 2.89 |
| 3740 | 1291.2 | 16.795 | 0.03 | 0.33 | 0.21 | 26.14 | 2.31 |
| 3780 | 1341.0 | 16.865 | 0.03 | 0.34 | 0.22 | 28.79 | 3.23 |
| 3819 | 1390.2 | 17.038 | 0.04 | 0.32 | 0.21 | 29.85 | 4.22 |

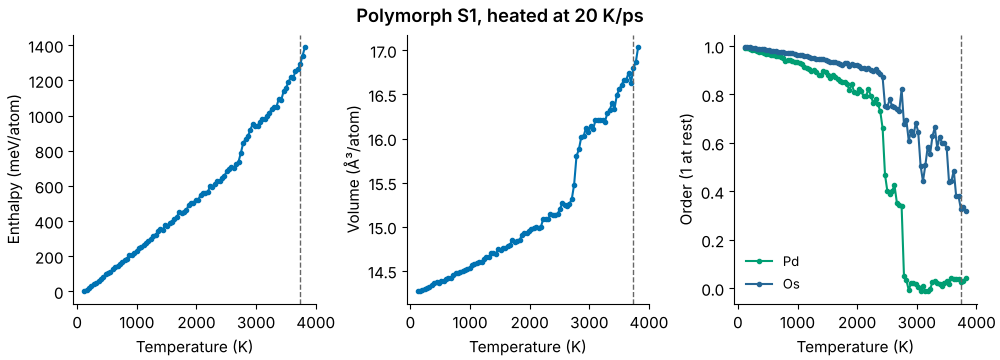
The enthalpy (from the first point), volume and each element's order as polymorph S1 is heated at 20 K/ps in the learned potential. The dashed line, at 3740 K, is where the order's mean over the atoms falls under 0.25 for good.

Heated at 20 K/ps, the crystal lost its order at about 3740 K, and all its atoms flowed from about 3660 K. A perfect crystal with no surface superheats at this rate, so it would melt below where it flowed.

Another run, with the order's mean over the atoms, and the least move among the elements:

| T (K) | Enthalpy (meV/atom) | V (Å³/atom) | Mean order | Move |
| --- | --- | --- | --- | --- |
| 120 | 0.0 | 14.264 | 0.99 | 0.00 |
| 160 | 10.0 | 14.278 | 0.99 | 0.00 |
| 199 | 19.7 | 14.291 | 0.99 | 0.00 |
| 239 | 29.7 | 14.303 | 0.99 | 0.00 |
| 279 | 40.4 | 14.314 | 0.99 | 0.00 |
| 319 | 52.1 | 14.332 | 0.99 | 0.00 |
| 358 | 63.0 | 14.343 | 0.98 | 0.00 |
| 398 | 73.8 | 14.356 | 0.98 | 0.00 |
| 438 | 84.7 | 14.368 | 0.98 | 0.00 |
| 478 | 94.7 | 14.379 | 0.98 | 0.00 |
| 518 | 102.4 | 14.394 | 0.98 | 0.00 |
| 557 | 113.1 | 14.404 | 0.98 | 0.00 |
| 597 | 129.0 | 14.406 | 0.97 | 0.00 |
| 637 | 133.5 | 14.429 | 0.97 | 0.00 |
| 677 | 147.0 | 14.443 | 0.97 | 0.00 |
| 716 | 161.8 | 14.449 | 0.97 | 0.00 |
| 756 | 174.2 | 14.497 | 0.96 | 0.00 |
| 796 | 179.7 | 14.482 | 0.96 | 0.00 |
| 836 | 187.7 | 14.505 | 0.96 | 0.00 |
| 876 | 204.3 | 14.524 | 0.96 | 0.00 |
| 915 | 213.9 | 14.519 | 0.95 | 0.00 |
| 955 | 225.0 | 14.537 | 0.95 | 0.00 |
| 995 | 233.8 | 14.543 | 0.95 | 0.00 |
| 1035 | 247.5 | 14.585 | 0.95 | 0.00 |
| 1074 | 246.2 | 14.578 | 0.95 | 0.00 |
| 1114 | 260.1 | 14.588 | 0.95 | 0.00 |
| 1154 | 279.1 | 14.611 | 0.94 | 0.00 |
| 1194 | 284.7 | 14.615 | 0.94 | 0.00 |
| 1234 | 298.0 | 14.637 | 0.94 | 0.00 |
| 1273 | 306.4 | 14.665 | 0.94 | 0.00 |
| 1313 | 320.2 | 14.671 | 0.93 | 0.00 |
| 1353 | 335.1 | 14.669 | 0.93 | 0.00 |
| 1393 | 346.2 | 14.725 | 0.93 | 0.00 |
| 1433 | 358.9 | 14.725 | 0.92 | 0.00 |
| 1472 | 377.3 | 14.744 | 0.92 | 0.00 |
| 1512 | 366.3 | 14.729 | 0.92 | 0.01 |
| 1552 | 388.4 | 14.759 | 0.92 | 0.00 |
| 1592 | 395.1 | 14.760 | 0.91 | 0.00 |
| 1631 | 414.0 | 14.791 | 0.91 | 0.00 |
| 1671 | 427.3 | 14.788 | 0.91 | 0.00 |
| 1711 | 431.0 | 14.805 | 0.90 | 0.00 |
| 1751 | 450.1 | 14.854 | 0.90 | 0.01 |
| 1791 | 447.4 | 14.821 | 0.89 | 0.00 |
| 1830 | 467.1 | 14.858 | 0.90 | 0.01 |
| 1870 | 475.0 | 14.860 | 0.90 | 0.00 |
| 1910 | 492.6 | 14.891 | 0.90 | 0.00 |
| 1950 | 503.4 | 14.919 | 0.88 | 0.00 |
| 1989 | 509.7 | 14.930 | 0.88 | 0.01 |
| 2029 | 518.3 | 14.956 | 0.88 | 0.00 |
| 2069 | 541.3 | 14.958 | 0.86 | 0.01 |
| 2109 | 556.9 | 14.987 | 0.86 | 0.00 |
| 2149 | 561.0 | 15.037 | 0.85 | 0.00 |
| 2188 | 582.2 | 15.051 | 0.85 | 0.01 |
| 2228 | 580.0 | 15.024 | 0.86 | 0.00 |
| 2268 | 604.7 | 15.081 | 0.85 | 0.02 |
| 2308 | 629.0 | 15.094 | 0.84 | 0.00 |
| 2347 | 639.5 | 15.151 | 0.84 | 0.01 |
| 2387 | 660.4 | 15.192 | 0.82 | 0.01 |
| 2427 | 648.2 | 15.138 | 0.68 | 0.05 |
| 2467 | 670.9 | 15.222 | 0.64 | 0.06 |
| 2507 | 689.6 | 15.213 | 0.70 | 0.00 |
| 2546 | 710.8 | 15.277 | 0.66 | 0.00 |
| 2586 | 739.4 | 15.473 | 0.63 | 0.05 |
| 2626 | 764.7 | 15.599 | 0.54 | 0.09 |
| 2666 | 784.4 | 15.674 | 0.50 | 0.06 |
| 2705 | 796.3 | 15.757 | 0.50 | 0.04 |
| 2745 | 841.8 | 15.910 | 0.50 | 0.05 |
| 2785 | 878.9 | 15.969 | 0.46 | 0.09 |
| 2825 | 882.4 | 15.965 | 0.41 | 0.04 |
| 2865 | 872.9 | 15.905 | 0.33 | 0.08 |
| 2904 | 894.6 | 15.939 | 0.44 | 0.15 |
| 2944 | 899.7 | 15.965 | 0.36 | 0.18 |
| 2984 | 937.8 | 16.066 | 0.32 | 0.12 |
| 3024 | 964.7 | 16.071 | 0.34 | 0.04 |
| 3064 | 973.5 | 16.130 | 0.32 | 0.06 |
| 3103 | 985.6 | 16.182 | 0.40 | 0.04 |
| 3143 | 1003.0 | 16.244 | 0.39 | 0.13 |
| 3183 | 1012.3 | 16.208 | 0.38 | 0.05 |
| 3223 | 1034.7 | 16.282 | 0.41 | 0.12 |
| 3262 | 1030.9 | 16.144 | 0.41 | 0.30 |
| 3302 | 1065.4 | 16.356 | 0.41 | 0.05 |
| 3342 | 1094.2 | 16.310 | 0.36 | 0.23 |
| 3382 | 1088.8 | 16.368 | 0.29 | 0.51 |
| 3422 | 1072.2 | 16.323 | 0.24 | 0.33 |
| 3461 | 1148.2 | 16.570 | 0.16 | 0.67 |
| 3501 | 1165.4 | 16.593 | 0.12 | 0.94 |
| 3541 | 1152.1 | 16.594 | 0.13 | 1.57 |
| 3581 | 1211.0 | 16.656 | 0.14 | 1.56 |
| 3620 | 1254.1 | 16.747 | 0.13 | 1.45 |
| 3660 | 1272.4 | 16.793 | 0.12 | 2.28 |
| 3700 | 1261.4 | 16.733 | 0.11 | 2.30 |
| 3740 | 1274.8 | 16.710 | 0.09 | 2.47 |
| 3780 | 1305.0 | 16.773 | 0.12 | 2.20 |
| 3819 | 1387.7 | 17.052 | 0.11 | 3.48 |

Another run, with the order's mean over the atoms, and the least move among the elements:

| T (K) | Enthalpy (meV/atom) | V (Å³/atom) | Mean order | Move |
| --- | --- | --- | --- | --- |
| 120 | 0.0 | 14.264 | 0.99 | 0.00 |
| 160 | 9.4 | 14.272 | 0.99 | 0.00 |
| 199 | 21.2 | 14.290 | 0.99 | 0.00 |
| 239 | 31.4 | 14.299 | 0.99 | 0.00 |
| 279 | 42.5 | 14.304 | 0.99 | 0.00 |
| 319 | 51.9 | 14.318 | 0.99 | 0.00 |
| 358 | 61.0 | 14.340 | 0.98 | 0.00 |
| 398 | 74.2 | 14.344 | 0.98 | 0.00 |
| 438 | 86.3 | 14.357 | 0.98 | 0.00 |
| 478 | 95.7 | 14.378 | 0.98 | 0.00 |
| 518 | 102.8 | 14.394 | 0.98 | 0.00 |
| 557 | 114.9 | 14.398 | 0.98 | 0.00 |
| 597 | 125.2 | 14.408 | 0.97 | 0.00 |
| 637 | 137.0 | 14.423 | 0.97 | 0.00 |
| 677 | 144.4 | 14.441 | 0.97 | 0.00 |
| 716 | 151.5 | 14.453 | 0.97 | 0.00 |
| 756 | 165.1 | 14.467 | 0.97 | 0.00 |
| 796 | 182.2 | 14.487 | 0.96 | 0.00 |
| 836 | 192.0 | 14.496 | 0.96 | 0.00 |
| 876 | 198.0 | 14.504 | 0.96 | 0.00 |
| 915 | 207.0 | 14.520 | 0.95 | 0.00 |
| 955 | 221.7 | 14.545 | 0.95 | 0.00 |
| 995 | 233.6 | 14.541 | 0.95 | 0.00 |
| 1035 | 246.8 | 14.567 | 0.95 | 0.00 |
| 1074 | 265.2 | 14.574 | 0.94 | 0.00 |
| 1114 | 261.2 | 14.576 | 0.95 | 0.00 |
| 1154 | 266.4 | 14.587 | 0.94 | 0.00 |
| 1194 | 285.9 | 14.603 | 0.93 | 0.00 |
| 1234 | 300.3 | 14.629 | 0.93 | 0.00 |
| 1273 | 311.0 | 14.641 | 0.94 | 0.00 |
| 1313 | 313.7 | 14.638 | 0.94 | 0.00 |
| 1353 | 331.3 | 14.689 | 0.93 | 0.00 |
| 1393 | 349.8 | 14.707 | 0.92 | 0.00 |
| 1433 | 359.3 | 14.738 | 0.92 | 0.00 |
| 1472 | 366.4 | 14.714 | 0.92 | 0.00 |
| 1512 | 376.2 | 14.717 | 0.92 | 0.00 |
| 1552 | 380.9 | 14.719 | 0.92 | 0.00 |
| 1592 | 391.9 | 14.770 | 0.92 | 0.00 |
| 1631 | 416.2 | 14.791 | 0.91 | 0.00 |
| 1671 | 420.9 | 14.793 | 0.90 | 0.00 |
| 1711 | 440.2 | 14.858 | 0.89 | 0.01 |
| 1751 | 447.0 | 14.828 | 0.90 | 0.01 |
| 1791 | 462.9 | 14.836 | 0.90 | 0.00 |
| 1830 | 476.7 | 14.860 | 0.89 | 0.01 |
| 1870 | 491.9 | 14.910 | 0.89 | 0.00 |
| 1910 | 501.0 | 14.923 | 0.89 | 0.00 |
| 1950 | 493.2 | 14.897 | 0.88 | 0.01 |
| 1989 | 518.8 | 14.940 | 0.87 | 0.01 |
| 2029 | 535.9 | 15.007 | 0.88 | 0.01 |
| 2069 | 531.8 | 14.974 | 0.87 | 0.00 |
| 2109 | 543.7 | 14.984 | 0.85 | 0.00 |
| 2149 | 563.2 | 15.013 | 0.85 | 0.01 |
| 2188 | 590.1 | 15.080 | 0.84 | 0.00 |
| 2228 | 598.0 | 15.089 | 0.70 | 0.05 |
| 2268 | 608.8 | 15.057 | 0.64 | 0.10 |
| 2308 | 627.0 | 15.096 | 0.59 | 0.02 |
| 2347 | 639.6 | 15.118 | 0.52 | 0.07 |
| 2387 | 649.2 | 15.199 | 0.44 | 0.13 |
| 2427 | 645.6 | 15.183 | 0.54 | 0.00 |
| 2467 | 655.6 | 15.173 | 0.48 | 0.01 |
| 2507 | 683.7 | 15.214 | 0.49 | 0.01 |
| 2546 | 694.9 | 15.221 | 0.44 | 0.09 |
| 2586 | 703.7 | 15.233 | 0.46 | 0.20 |
| 2626 | 692.1 | 15.202 | 0.46 | 0.09 |
| 2666 | 737.8 | 15.341 | 0.38 | 0.02 |
| 2705 | 790.4 | 15.516 | 0.37 | 0.03 |
| 2745 | 833.5 | 15.690 | 0.33 | 0.02 |
| 2785 | 857.3 | 15.810 | 0.39 | 0.11 |
| 2825 | 871.1 | 15.844 | 0.38 | 0.12 |
| 2865 | 889.8 | 15.873 | 0.47 | 0.07 |
| 2904 | 921.8 | 16.068 | 0.45 | 0.07 |
| 2944 | 945.2 | 16.063 | 0.35 | 0.14 |
| 2984 | 933.1 | 16.007 | 0.37 | 0.13 |
| 3024 | 946.9 | 16.068 | 0.33 | 0.12 |
| 3064 | 937.5 | 16.052 | 0.28 | 0.09 |
| 3103 | 957.1 | 16.073 | 0.25 | 0.12 |
| 3143 | 994.4 | 16.168 | 0.38 | 0.15 |
| 3183 | 1009.2 | 16.233 | 0.39 | 0.88 |
| 3223 | 1022.2 | 16.312 | 0.38 | 0.42 |
| 3262 | 1060.2 | 16.418 | 0.29 | 0.09 |
| 3302 | 1021.9 | 16.302 | 0.26 | 0.24 |
| 3342 | 1045.6 | 16.335 | 0.19 | 0.26 |
| 3382 | 1062.8 | 16.244 | 0.19 | 0.14 |
| 3422 | 1093.1 | 16.309 | 0.15 | 0.52 |
| 3461 | 1132.8 | 16.507 | 0.13 | 0.66 |
| 3501 | 1178.1 | 16.616 | 0.14 | 0.56 |
| 3541 | 1177.3 | 16.583 | 0.13 | 0.94 |
| 3581 | 1230.8 | 16.650 | 0.12 | 1.20 |
| 3620 | 1207.5 | 16.606 | 0.12 | 1.18 |
| 3660 | 1255.7 | 16.785 | 0.12 | 0.97 |
| 3700 | 1290.5 | 16.870 | 0.13 | 1.54 |
| 3740 | 1317.3 | 16.943 | 0.12 | 2.08 |
| 3780 | 1359.4 | 16.880 | 0.16 | 3.34 |
| 3819 | 1418.7 | 17.097 | 0.18 | 4.40 |

Read in the same way, the runs give:

| Run | Order lost (K) | Flows (K) |
| --- | --- | --- |
| 1 | 3740 | 3660 |
| 2 | 3422 | 3660 |
| 3 | 3342 | 3700 |

Over 3 independent heating runs the order was lost at 3501 ± 122 K. That error is the runs' scatter, and leaves out the potential's own. It is the standard error of the mean, or half the step between rows if that is larger.

The heating gave no melt. So there is no melting point, and the heating gives only an upper bound on where this structure survives.

## Runs at fixed temperatures

Independent runs began from the crystal at rest. Each settled for 10 ps and was measured for 20 ps at zero pressure, and then ran for 20 ps in its mean cell with a weak thermostat, so that the vibrations are undisturbed. The temperatures were chosen from the runs above. The enthalpy is measured from the crystal at rest, and errors are from five blocks.

| T set (K) | T found (K) | Enthalpy (meV/atom) | V (Å³/atom) | a (Å) | b (Å) | c (Å) | α (°) | β (°) | γ (°) |
| --- | --- | --- | --- | --- | --- | --- | --- | --- | --- |
| 300 | 300 | 78.2 ± 0.7 | 14.323 ± 0.002 | 2.741 ± 0.001 | 2.741 ± 0.001 | 35.259 ± 0.003 | 90.02 ± 0.02 | 92.19 ± 0.03 | 120.02 ± 0.01 |
| 975 | 970 | 257.5 ± 2.9 | 14.545 ± 0.005 | 2.753 ± 0.001 | 2.752 ± 0.001 | 35.518 ± 0.005 | 90.09 ± 0.04 | 92.16 ± 0.03 | 120.03 ± 0.01 |
| 1650 | 1687 | 459.8 ± 6.0 | 14.821 ± 0.013 | 2.765 ± 0.001 | 2.764 ± 0.001 | 35.850 ± 0.023 | 89.91 ± 0.12 | 92.18 ± 0.07 | 119.95 ± 0.02 |
| 2300 | 2309 | 648.5 ± 3.7 | 15.113 ± 0.002 | 2.777 ± 0.002 | 2.778 ± 0.001 | 36.317 ± 0.024 | 87.81 ± 0.04 | 94.69 ± 0.34 | 119.99 ± 0.02 |
| 2975 | 3000 | 977.1 ± 5.1 | 16.069 ± 0.016 | 2.773 ± 0.002 | 2.773 ± 0.002 | 38.746 ± 0.060 | 90.39 ± 0.36 | 94.35 ± 0.25 | 119.92 ± 0.04 |

A run that is still changing shows a drift. These are successive tenths of each measured stretch, as the enthalpy in meV per atom and V in Å³ per atom.

| Tenth | 300 K | 975 K | 1650 K | 2300 K | 2975 K |
| --- | --- | --- | --- | --- | --- |
| 1 | 76.0, 14.312 | 260.3, 14.543 | 442.3, 14.812 | 640.8, 15.133 | 975.5, 16.078 |
| 2 | 77.0, 14.319 | 242.2, 14.525 | 448.9, 14.810 | 638.1, 15.102 | 956.3, 16.055 |
| 3 | 78.5, 14.326 | 248.2, 14.533 | 451.1, 14.798 | 631.9, 15.088 | 982.0, 16.122 |
| 4 | 79.4, 14.328 | 252.2, 14.549 | 461.4, 14.798 | 656.7, 15.135 | 988.6, 16.140 |
| 5 | 79.7, 14.327 | 259.1, 14.531 | 482.4, 14.842 | 660.0, 15.139 | 958.5, 15.997 |
| 6 | 80.0, 14.326 | 260.2, 14.542 | 470.3, 14.881 | 651.3, 15.089 | 974.1, 16.075 |
| 7 | 74.8, 14.314 | 263.6, 14.552 | 463.6, 14.832 | 657.7, 15.105 | 968.1, 16.034 |
| 8 | 78.3, 14.328 | 259.3, 14.556 | 478.3, 14.849 | 659.5, 15.127 | 984.9, 16.083 |
| 9 | 80.5, 14.320 | 262.3, 14.559 | 456.8, 14.814 | 641.2, 15.103 | 995.5, 16.061 |
| 10 | 77.4, 14.327 | 268.0, 14.563 | 442.6, 14.774 | 648.1, 15.109 | 987.2, 16.042 |

Straight lines were put through the runs at 300, 975, 1650 and 2300 K. They take the two coldest runs, and further ones for as long as the framework stands, no element diffuses and the relaxed frame stays within 3 meV per atom of the coldest's (below). A line's slope is Σ (T − T̄) y / Σ (T − T̄)², where T is the temperature found and Σ (T − T̄)² = 2275661 K². With y = ln V, the volume's expansion is 60.644/2275661 = 27 ± 1 × 10⁻⁶/K. The same for a, b and c gives 6 ± 1, 7 ± 1 and 14 ± 2 × 10⁻⁶/K. With y the enthalpy in meV, the heat capacity is 645320/2275661 = 0.2836 meV/K per atom, or 3.29 ± 0.06 k. The errors are from the blocks' errors, or from the points' scatter about the line where that is larger. These are means over that range with classical nuclei, and a classical harmonic crystal has exactly 3 k. Here Pd's order falls from 0.98 to 0.37, so the slopes need not be those of the undisturbed crystal at 300 K.

## Whether it survives

The last frame of each run was relaxed at 0 K, cell and all. A crystal that only vibrated returns to its starting energy, one that gathered defects ends above it, and an end below it is a lower structure or distortion that this box can hold. The framework counts as standing if the order's mean over the atoms is over 0.2 and some element's is over 0.3.

| T (K) | Pd order | Os order | Mean order | Relaxed energy (meV/atom) | Relaxed V (Å³/atom) | Atoms off their sites |
| --- | --- | --- | --- | --- | --- | --- |
| 300 | 0.98 | 0.99 | 0.98 | 0.0 | 14.230 | 0 |
| 975 | 0.93 | 0.96 | 0.95 | 0.0 | 14.230 | 0 |
| 1650 | 0.87 | 0.94 | 0.91 | 0.0 | 14.230 | 0 |
| 2300 | 0.37 | 0.78 | 0.63 | -0.1 | 14.230 | 60 Pd |
| 2975 | 0.02 | 0.63 | 0.41 | 25.9 | 14.304 | 144 Pd, 150 Os |

The framework stood for 50 ps at 300, 975, 1650, 2300 and 2975 K. Relaxed at 0 K, the last frame from 300, 975 and 1650 K returned to the starting structure. That from 2975 K ended 25.9 meV per atom above the starting structure, with 294 atoms more than 0.7 Å from any starting site of their element. That from 2300 K ended level with the starting structure, with 60 atoms more than 0.7 Å from any starting site of their element. Pd diffused through the standing framework at 2975 K, with D = 8.1 × 10⁻⁵ cm²/s at 2975 K. Most Pd atoms were at some time over 1 Å from their first site at 2300 K, though no D was resolved. Wide swings, groups that turn or tilt, and a few hops can each do that.

## Thermal motion

The atoms' paths were followed over the last 40 ps of each run.

The mean squared displacement of Pd, in Å²:

| Time (ps) | 300 K | 975 K | 1650 K | 2300 K | 2975 K |
| --- | --- | --- | --- | --- | --- |
| 0.05 | 0.015 | 0.049 | 0.084 | 0.118 | 0.156 |
| 0.10 | 0.034 | 0.115 | 0.205 | 0.299 | 0.447 |
| 0.15 | 0.034 | 0.124 | 0.239 | 0.381 | 0.716 |
| 0.26 | 0.028 | 0.103 | 0.211 | 0.401 | 1.224 |
| 0.46 | 0.033 | 0.111 | 0.216 | 0.409 | 2.199 |
| 0.77 | 0.038 | 0.118 | 0.225 | 0.436 | 3.655 |
| 1.33 | 0.025 | 0.096 | 0.204 | 0.463 | 6.382 |
| 2.29 | 0.034 | 0.114 | 0.219 | 0.453 | 11.085 |
| 3.98 | 0.027 | 0.108 | 0.222 | 0.493 | 19.186 |
| 6.02 | 0.037 | 0.101 | 0.214 | 0.583 | 29.075 |
| 8.01 | 0.026 | 0.111 | 0.209 | 0.690 | 38.608 |
| 10.00 | 0.033 | 0.099 | 0.207 | 0.788 | 48.352 |
| 11.98 | 0.031 | 0.104 | 0.207 | 0.928 | 58.571 |
| 13.97 | 0.031 | 0.103 | 0.216 | 1.041 | 68.441 |
| 16.01 | 0.031 | 0.103 | 0.212 | 1.143 | 77.218 |

The mean squared displacement of Os, in Å²:

| Time (ps) | 300 K | 975 K | 1650 K | 2300 K | 2975 K |
| --- | --- | --- | --- | --- | --- |
| 0.05 | 0.008 | 0.027 | 0.046 | 0.065 | 0.088 |
| 0.10 | 0.017 | 0.057 | 0.102 | 0.148 | 0.210 |
| 0.15 | 0.013 | 0.046 | 0.090 | 0.141 | 0.228 |
| 0.26 | 0.011 | 0.036 | 0.064 | 0.098 | 0.182 |
| 0.46 | 0.013 | 0.043 | 0.077 | 0.119 | 0.203 |
| 0.77 | 0.014 | 0.045 | 0.081 | 0.131 | 0.210 |
| 1.33 | 0.011 | 0.039 | 0.074 | 0.126 | 0.221 |
| 2.29 | 0.014 | 0.045 | 0.078 | 0.129 | 0.238 |
| 3.98 | 0.011 | 0.042 | 0.078 | 0.130 | 0.257 |
| 6.02 | 0.015 | 0.043 | 0.077 | 0.136 | 0.298 |
| 8.01 | 0.012 | 0.045 | 0.074 | 0.135 | 0.325 |
| 10.00 | 0.014 | 0.039 | 0.077 | 0.139 | 0.343 |
| 11.98 | 0.012 | 0.045 | 0.076 | 0.140 | 0.372 |
| 13.97 | 0.014 | 0.041 | 0.078 | 0.146 | 0.392 |
| 16.01 | 0.013 | 0.041 | 0.077 | 0.140 | 0.397 |

U is the variance of an atom's position along one direction, for the atoms that kept to one site, with their mean position over each picosecond within 1 Å of it, and B = 8π²U is the thermal factor that diffraction would measure. Their errors are from the scatter among copies of one site, and from how far the run was off its temperature, and are doubled, since the copies don't move independently. The counts and the furthest move compare an atom's mean position in the last picosecond with that in the first, so they leave out vibration and fast turning. D is a sixth of the slope of the mean squared displacement, between a tenth and four tenths of the run. It is resolved if it's over three times its error, from resampling the atoms, and ten atoms went beyond 2 Å, or if it's over twice its error and five went beyond 6 Å. The element then diffuses if two went beyond 6 Å, and otherwise D is an upper limit. Short of that, it changes place if any atom went beyond 2 Å, and strays if over a quarter of its atoms didn't keep to one site. Otherwise it vibrates, off its site if half its atoms ended over 0.5 Å from any.

| T (K) | Element | Atoms | Kept one site | Median from a site (Å) | U (Å²) | B (Å²) | Over 2 Å | Over 6 Å | Furthest (Å) | D (cm²/s) | Verdict |
| --- | --- | --- | --- | --- | --- | --- | --- | --- | --- | --- | --- |
| 300 | Pd | 180 | 180 | 0.02 | 0.0051 ± 0.0001 | 0.40 ± 0.01 | 0 | 0 | 0.1 | not resolved | vibrates |
| 300 | Os | 300 | 300 | 0.01 | 0.0021 ± 0.0001 | 0.17 ± 0.01 | 0 | 0 | 0.0 | not resolved | vibrates |
| 975 | Pd | 180 | 180 | 0.05 | 0.0174 ± 0.0002 | 1.38 ± 0.02 | 0 | 0 | 0.1 | not resolved | vibrates |
| 975 | Os | 300 | 300 | 0.03 | 0.0070 ± 0.0001 | 0.55 ± 0.01 | 0 | 0 | 0.1 | not resolved | vibrates |
| 1650 | Pd | 180 | 180 | 0.08 | 0.0348 ± 0.0016 | 2.75 ± 0.13 | 0 | 0 | 0.2 | not resolved | vibrates |
| 1650 | Os | 300 | 300 | 0.06 | 0.0126 ± 0.0006 | 1.00 ± 0.05 | 0 | 0 | 0.1 | not resolved | vibrates |
| 2300 | Pd | 180 | 30 | 0.66 | 0.0495 ± 0.0010 | 3.91 ± 0.08 | 0 | 0 | 2.0 | not resolved | strays |
| 2300 | Os | 300 | 300 | 0.27 | 0.0226 ± 0.0002 | 1.78 ± 0.02 | 0 | 0 | 0.4 | not resolved | vibrates |
| 2975 | Pd | 180 | 0 | 1.25 | none | none | 179 | 154 | 44.7 | 8.12e-5 ± 4.59e-6 | diffuses |
| 2975 | Os | 300 | 253 | 0.49 | 0.0311 ± 0.0006 | 2.45 ± 0.04 | 2 | 2 | 10.8 | not resolved | changes place |

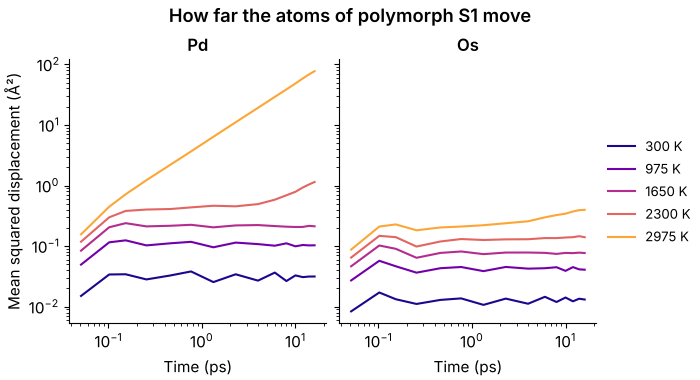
Each element's mean squared displacement against time in polymorph S1, with no defects put in. A level line is bounded motion, such as vibration or a group's turning, and one that keeps rising is hopping, diffusion or the sliding of layers or chains.

## Radial distributions

g(r) is the density of one element's atoms at a distance r from another's, over their mean density. It was gathered in the mean cell in steps of 0.05 Å, and is printed in steps of 0.1 Å from the first that isn't empty.

At 300 K:

| r (Å) | Pd–Pd | Pd–Os | Os–Os |
| --- | --- | --- | --- |
| 2.45 | 0.01 | 0 | 0.01 |
| 2.55 | 0.62 | 0.04 | 1.25 |
| 2.65 | 9.99 | 0.75 | 11.87 |
| 2.75 | 21.82 | 1.32 | 13.23 |
| 2.85 | 10.15 | 0.32 | 1.97 |
| 2.95 | 1.39 | 0.01 | 0.03 |
| 3.05 | 0.07 | 0 | 0 |
| 3.15 | 0 | 0 | 0 |
| 3.25 | 0 | 0 | 0 |
| 3.35 | 0 | 0 | 0 |
| 3.45 | 0 | 0 | 0 |
| 3.55 | 0.01 | 0 | 0 |
| 3.65 | 0.14 | 0.01 | 0.10 |
| 3.75 | 1.30 | 0.20 | 2.05 |
| 3.85 | 3.67 | 0.61 | 3.87 |
| 3.95 | 3.57 | 0.36 | 0.69 |
| 4.05 | 1.19 | 0.04 | 0.01 |
| 4.15 | 0.12 | 0.01 | 0.05 |
| 4.25 | 0 | 0.09 | 0.56 |
| 4.35 | 0.01 | 0.18 | 0.81 |
| 4.45 | 0.12 | 0.11 | 0.14 |
| 4.55 | 0.91 | 0.11 | 0.29 |
| 4.65 | 5.28 | 0.50 | 4.69 |
| 4.75 | 10.79 | 1.01 | 7.45 |
| 4.85 | 7.04 | 0.44 | 1.29 |
| 4.95 | 1.61 | 0.08 | 0.24 |
| 5.05 | 0.14 | 0.44 | 2.53 |
| 5.15 | 0.18 | 0.79 | 3.43 |
| 5.25 | 0.76 | 0.49 | 0.51 |
| 5.35 | 1.96 | 0.26 | 0.25 |
| 5.45 | 3.82 | 0.16 | 2.06 |
| 5.55 | 3.30 | 0.13 | 1.28 |
| 5.65 | 1.03 | 0.04 | 0.05 |
| 5.75 | 0.14 | 0 | 0 |
| 5.85 | 0.05 | 0 | 0 |

At 975 K:

| r (Å) | Pd–Pd | Pd–Os | Os–Os |
| --- | --- | --- | --- |
| 2.35 | 0.05 | 0 | 0 |
| 2.45 | 0.73 | 0.03 | 0.31 |
| 2.55 | 4.06 | 0.22 | 3.24 |
| 2.65 | 9.85 | 0.64 | 9.27 |
| 2.75 | 12.17 | 0.80 | 9.95 |
| 2.85 | 9.58 | 0.53 | 4.66 |
| 2.95 | 5.09 | 0.18 | 1.01 |
| 3.05 | 1.89 | 0.04 | 0.12 |
| 3.15 | 0.58 | 0.01 | 0.01 |
| 3.25 | 0.15 | 0 | 0 |
| 3.35 | 0.04 | 0 | 0 |
| 3.45 | 0.08 | 0 | 0 |
| 3.55 | 0.28 | 0.02 | 0.06 |
| 3.65 | 0.70 | 0.09 | 0.52 |
| 3.75 | 1.43 | 0.22 | 1.74 |
| 3.85 | 2.06 | 0.34 | 2.50 |
| 3.95 | 2.28 | 0.31 | 1.51 |
| 4.05 | 1.67 | 0.18 | 0.41 |
| 4.15 | 0.98 | 0.09 | 0.18 |
| 4.25 | 0.43 | 0.09 | 0.43 |
| 4.35 | 0.35 | 0.12 | 0.57 |
| 4.45 | 0.91 | 0.15 | 0.48 |
| 4.55 | 2.34 | 0.24 | 1.24 |
| 4.65 | 4.41 | 0.45 | 3.68 |
| 4.75 | 5.91 | 0.60 | 4.93 |
| 4.85 | 5.60 | 0.51 | 3.09 |
| 4.95 | 3.77 | 0.38 | 1.44 |
| 5.05 | 1.98 | 0.43 | 1.93 |
| 5.15 | 1.10 | 0.55 | 2.40 |
| 5.25 | 1.16 | 0.49 | 1.48 |
| 5.35 | 1.81 | 0.34 | 0.88 |
| 5.45 | 2.45 | 0.23 | 1.25 |
| 5.55 | 2.37 | 0.14 | 1.24 |
| 5.65 | 1.73 | 0.08 | 0.52 |
| 5.75 | 1.07 | 0.04 | 0.10 |
| 5.85 | 0.89 | 0.06 | 0.11 |

At 1650 K:

| r (Å) | Pd–Pd | Pd–Os | Os–Os |
| --- | --- | --- | --- |
| 2.25 | 0.03 | 0 | 0 |
| 2.35 | 0.34 | 0.01 | 0.07 |
| 2.45 | 1.84 | 0.09 | 0.85 |
| 2.55 | 4.97 | 0.28 | 3.90 |
| 2.65 | 8.32 | 0.52 | 7.78 |
| 2.75 | 9.29 | 0.59 | 8.14 |
| 2.85 | 7.91 | 0.48 | 5.19 |
| 2.95 | 5.47 | 0.27 | 2.16 |
| 3.05 | 3.20 | 0.14 | 0.61 |
| 3.15 | 1.66 | 0.05 | 0.13 |
| 3.25 | 0.82 | 0.02 | 0.02 |
| 3.35 | 0.41 | 0.01 | 0 |
| 3.45 | 0.35 | 0.02 | 0.03 |
| 3.55 | 0.50 | 0.04 | 0.19 |
| 3.65 | 0.79 | 0.10 | 0.67 |
| 3.75 | 1.16 | 0.19 | 1.43 |
| 3.85 | 1.53 | 0.25 | 1.92 |
| 3.95 | 1.63 | 0.25 | 1.52 |
| 4.05 | 1.51 | 0.21 | 0.84 |
| 4.15 | 1.23 | 0.14 | 0.40 |
| 4.25 | 1.02 | 0.12 | 0.39 |
| 4.35 | 0.98 | 0.13 | 0.50 |
| 4.45 | 1.44 | 0.17 | 0.72 |
| 4.55 | 2.43 | 0.27 | 1.53 |
| 4.65 | 3.52 | 0.37 | 2.99 |
| 4.75 | 4.31 | 0.45 | 3.90 |
| 4.85 | 4.41 | 0.47 | 3.32 |
| 4.95 | 3.74 | 0.45 | 2.30 |
| 5.05 | 2.86 | 0.46 | 1.96 |
| 5.15 | 2.11 | 0.48 | 1.99 |
| 5.25 | 1.78 | 0.44 | 1.68 |
| 5.35 | 1.82 | 0.37 | 1.26 |
| 5.45 | 2.02 | 0.28 | 1.17 |
| 5.55 | 1.97 | 0.19 | 1.08 |
| 5.65 | 1.76 | 0.13 | 0.72 |
| 5.75 | 1.54 | 0.09 | 0.34 |
| 5.85 | 1.42 | 0.11 | 0.27 |

At 2300 K:

| r (Å) | Pd–Pd | Pd–Os | Os–Os |
| --- | --- | --- | --- |
| 2.15 | 0.01 | 0 | 0 |
| 2.25 | 0.14 | 0 | 0.01 |
| 2.35 | 0.93 | 0.03 | 0.22 |
| 2.45 | 2.82 | 0.13 | 1.33 |
| 2.55 | 5.33 | 0.30 | 4.05 |
| 2.65 | 7.02 | 0.45 | 6.77 |
| 2.75 | 7.23 | 0.49 | 7.07 |
| 2.85 | 6.41 | 0.42 | 5.20 |
| 2.95 | 4.98 | 0.29 | 2.83 |
| 3.05 | 3.63 | 0.18 | 1.15 |
| 3.15 | 2.47 | 0.10 | 0.39 |
| 3.25 | 1.70 | 0.05 | 0.10 |
| 3.35 | 1.11 | 0.04 | 0.04 |
| 3.45 | 0.84 | 0.04 | 0.08 |
| 3.55 | 0.78 | 0.07 | 0.29 |
| 3.65 | 0.87 | 0.11 | 0.69 |
| 3.75 | 1.01 | 0.16 | 1.25 |
| 3.85 | 1.20 | 0.20 | 1.58 |
| 3.95 | 1.23 | 0.20 | 1.45 |
| 4.05 | 1.34 | 0.20 | 1.00 |
| 4.15 | 1.34 | 0.16 | 0.62 |
| 4.25 | 1.33 | 0.15 | 0.47 |
| 4.35 | 1.53 | 0.15 | 0.55 |
| 4.45 | 1.91 | 0.19 | 0.88 |
| 4.55 | 2.43 | 0.26 | 1.59 |
| 4.65 | 2.93 | 0.34 | 2.62 |
| 4.75 | 3.30 | 0.42 | 3.30 |
| 4.85 | 3.35 | 0.47 | 3.20 |
| 4.95 | 3.26 | 0.48 | 2.63 |
| 5.05 | 2.93 | 0.45 | 2.19 |
| 5.15 | 2.62 | 0.43 | 1.96 |
| 5.25 | 2.35 | 0.38 | 1.71 |
| 5.35 | 2.21 | 0.32 | 1.43 |
| 5.45 | 2.14 | 0.25 | 1.22 |
| 5.55 | 2.02 | 0.19 | 1.05 |
| 5.65 | 1.86 | 0.16 | 0.80 |
| 5.75 | 1.72 | 0.15 | 0.51 |
| 5.85 | 1.64 | 0.17 | 0.43 |
| 5.95 | 1.63 | 0.21 | 0.61 |

At 2975 K:

| r (Å) | Pd–Pd | Pd–Os | Os–Os |
| --- | --- | --- | --- |
| 2.05 | 0.01 | 0 | 0 |
| 2.15 | 0.11 | 0 | 0.01 |
| 2.25 | 0.63 | 0.03 | 0.08 |
| 2.35 | 1.83 | 0.09 | 0.59 |
| 2.45 | 3.44 | 0.20 | 2.06 |
| 2.55 | 4.67 | 0.29 | 4.39 |
| 2.65 | 5.10 | 0.33 | 6.12 |
| 2.75 | 4.88 | 0.33 | 6.22 |
| 2.85 | 4.19 | 0.30 | 4.84 |
| 2.95 | 3.72 | 0.24 | 3.15 |
| 3.05 | 3.05 | 0.18 | 1.72 |
| 3.15 | 2.38 | 0.15 | 0.81 |
| 3.25 | 2.19 | 0.13 | 0.36 |
| 3.35 | 1.79 | 0.12 | 0.21 |
| 3.45 | 1.72 | 0.11 | 0.24 |
| 3.55 | 1.55 | 0.11 | 0.45 |
| 3.65 | 1.49 | 0.12 | 0.74 |
| 3.75 | 1.47 | 0.13 | 1.13 |
| 3.85 | 1.40 | 0.14 | 1.34 |
| 3.95 | 1.44 | 0.15 | 1.29 |
| 4.05 | 1.47 | 0.16 | 1.07 |
| 4.15 | 1.59 | 0.17 | 0.80 |
| 4.25 | 1.69 | 0.19 | 0.69 |
| 4.35 | 1.74 | 0.21 | 0.80 |
| 4.45 | 1.88 | 0.24 | 1.20 |
| 4.55 | 2.03 | 0.26 | 1.83 |
| 4.65 | 2.13 | 0.29 | 2.55 |
| 4.75 | 2.26 | 0.30 | 2.99 |
| 4.85 | 2.33 | 0.33 | 2.95 |
| 4.95 | 2.37 | 0.32 | 2.60 |
| 5.05 | 2.44 | 0.32 | 2.26 |
| 5.15 | 2.37 | 0.33 | 2.02 |
| 5.25 | 2.33 | 0.31 | 1.82 |
| 5.35 | 2.25 | 0.31 | 1.67 |
| 5.45 | 2.16 | 0.28 | 1.47 |
| 5.55 | 2.09 | 0.26 | 1.19 |
| 5.65 | 1.97 | 0.26 | 0.93 |
| 5.75 | 1.93 | 0.25 | 0.71 |
| 5.85 | 1.83 | 0.26 | 0.65 |
| 5.95 | 1.80 | 0.26 | 0.78 |

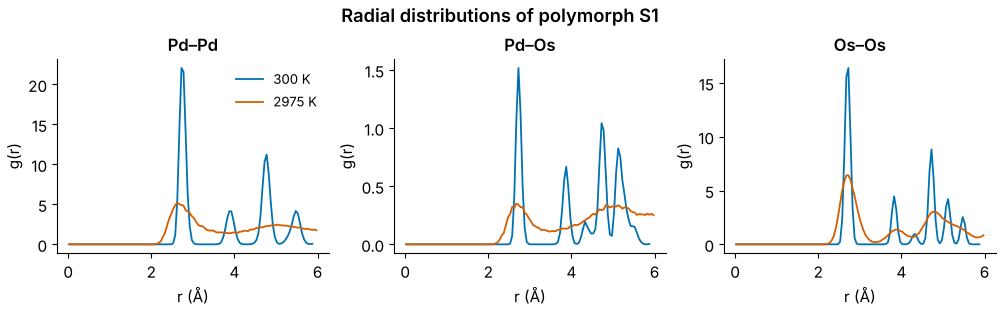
The radial distribution of each pair of elements in polymorph S1, at 300 and 2975 K.

The number of neighbours is the integral of 4πr²ρ g(r) out to the minimum after the first peak, on the finer steps. A peak under 0.8 doesn't count, and a pair is left out unless g(r), smoothed, then falls to under 1 and under 0.6 of the peak within the range gathered.

| T (K) | Pair | Peak (Å) | Height | Minimum (Å) | Of the second round the first | Of the first round the second |
| --- | --- | --- | --- | --- | --- | --- |
| 300 | Pd–Pd | 2.73 | 22.1 | 3.35 | 11.00 | 11.00 |
| 975 | Pd–Pd | 2.73 | 12.3 | 3.40 | 11.01 | 11.01 |
| 1650 | Pd–Pd | 2.78 | 9.3 | 3.45 | 11.05 | 11.05 |
| 2300 | Pd–Pd | 2.68 | 7.4 | 3.55 | 11.23 | 11.23 |
| 300 | Pd–Os | 2.73 | 1.5 | 3.15 | 1.00 | 0.60 |
| 300 | Os–Os | 2.73 | 16.4 | 3.15 | 11.40 | 11.40 |
| 975 | Os–Os | 2.73 | 10.9 | 3.35 | 11.40 | 11.40 |
| 1650 | Os–Os | 2.73 | 8.6 | 3.35 | 11.40 | 11.40 |
| 2300 | Os–Os | 2.73 | 7.4 | 3.40 | 11.41 | 11.41 |
| 2975 | Os–Os | 2.73 | 6.4 | 3.40 | 11.32 | 11.32 |

## Vibrational spectra

Each element's spectrum is the power of the Fourier transform of its velocities, in overlapping windows of 4 ps, with the frequencies corrected for the time step. For comparison the 1440 harmonic modes of the same box were found at 0 K by finite displacements, up to 7.2 THz, and none is imaginary beyond 0.3i THz. The difference between the two is from expansion and anharmonic motion.

The spectrum of Pd in 1/THz, smoothed by a Gaussian of σ = 0.15 THz, up to 8.1 THz and without the empty rows:

| THz | Harmonic | 300 K | 975 K | 1650 K | 2300 K | 2975 K |
| --- | --- | --- | --- | --- | --- | --- |
| 0.12 | 0.003 | 0.000 | 0.001 | 0.001 | 0.002 | 0.129 |
| 0.38 | 0.001 | 0.005 | 0.006 | 0.005 | 0.009 | 0.132 |
| 0.62 | 0.007 | 0.020 | 0.015 | 0.009 | 0.016 | 0.135 |
| 0.88 | 0.008 | 0.019 | 0.014 | 0.012 | 0.025 | 0.142 |
| 1.12 | 0.002 | 0.009 | 0.015 | 0.023 | 0.048 | 0.147 |
| 1.38 | 0.013 | 0.017 | 0.030 | 0.045 | 0.077 | 0.150 |
| 1.62 | 0.032 | 0.036 | 0.043 | 0.065 | 0.099 | 0.152 |
| 1.88 | 0.054 | 0.054 | 0.051 | 0.082 | 0.118 | 0.154 |
| 2.12 | 0.059 | 0.060 | 0.064 | 0.100 | 0.139 | 0.158 |
| 2.38 | 0.060 | 0.064 | 0.084 | 0.123 | 0.167 | 0.159 |
| 2.62 | 0.074 | 0.085 | 0.116 | 0.159 | 0.196 | 0.155 |
| 2.88 | 0.108 | 0.126 | 0.166 | 0.206 | 0.216 | 0.153 |
| 3.12 | 0.155 | 0.192 | 0.225 | 0.245 | 0.226 | 0.153 |
| 3.38 | 0.245 | 0.245 | 0.259 | 0.263 | 0.231 | 0.152 |
| 3.62 | 0.270 | 0.258 | 0.268 | 0.267 | 0.223 | 0.145 |
| 3.88 | 0.281 | 0.272 | 0.275 | 0.256 | 0.209 | 0.137 |
| 4.12 | 0.287 | 0.284 | 0.264 | 0.229 | 0.188 | 0.134 |
| 4.38 | 0.274 | 0.265 | 0.224 | 0.194 | 0.167 | 0.132 |
| 4.62 | 0.229 | 0.216 | 0.186 | 0.165 | 0.158 | 0.130 |
| 4.88 | 0.178 | 0.178 | 0.172 | 0.156 | 0.157 | 0.124 |
| 5.12 | 0.181 | 0.171 | 0.166 | 0.161 | 0.159 | 0.117 |
| 5.38 | 0.165 | 0.170 | 0.169 | 0.172 | 0.163 | 0.111 |
| 5.62 | 0.163 | 0.174 | 0.187 | 0.183 | 0.162 | 0.104 |
| 5.88 | 0.175 | 0.198 | 0.211 | 0.186 | 0.151 | 0.094 |
| 6.12 | 0.249 | 0.244 | 0.217 | 0.169 | 0.133 | 0.083 |
| 6.38 | 0.309 | 0.250 | 0.186 | 0.131 | 0.111 | 0.073 |
| 6.62 | 0.248 | 0.187 | 0.132 | 0.094 | 0.088 | 0.064 |
| 6.88 | 0.127 | 0.103 | 0.080 | 0.066 | 0.066 | 0.056 |
| 7.12 | 0.039 | 0.041 | 0.044 | 0.046 | 0.050 | 0.048 |
| 7.38 | 0.004 | 0.015 | 0.025 | 0.033 | 0.038 | 0.041 |
| 7.62 | 0.000 | 0.007 | 0.017 | 0.024 | 0.030 | 0.035 |
| 7.88 | 0.000 | 0.005 | 0.013 | 0.019 | 0.024 | 0.031 |
| 8.12 | 0.000 | 0.004 | 0.010 | 0.015 | 0.020 | 0.026 |

The spectrum of Os in 1/THz, smoothed by a Gaussian of σ = 0.15 THz, up to 8.1 THz and without the empty rows:

| THz | Harmonic | 300 K | 975 K | 1650 K | 2300 K | 2975 K |
| --- | --- | --- | --- | --- | --- | --- |
| 0.12 | 0.005 | 0.000 | 0.000 | 0.000 | 0.001 | 0.002 |
| 0.38 | 0.001 | 0.004 | 0.003 | 0.002 | 0.003 | 0.004 |
| 0.62 | 0.004 | 0.014 | 0.010 | 0.004 | 0.005 | 0.007 |
| 0.88 | 0.004 | 0.013 | 0.009 | 0.004 | 0.005 | 0.011 |
| 1.12 | 0.001 | 0.006 | 0.006 | 0.007 | 0.007 | 0.018 |
| 1.38 | 0.006 | 0.010 | 0.009 | 0.011 | 0.010 | 0.029 |
| 1.62 | 0.007 | 0.011 | 0.009 | 0.016 | 0.018 | 0.044 |
| 1.88 | 0.006 | 0.014 | 0.016 | 0.027 | 0.033 | 0.061 |
| 2.12 | 0.022 | 0.028 | 0.030 | 0.041 | 0.050 | 0.078 |
| 2.38 | 0.037 | 0.038 | 0.040 | 0.050 | 0.061 | 0.093 |
| 2.62 | 0.045 | 0.043 | 0.045 | 0.058 | 0.074 | 0.117 |
| 2.88 | 0.045 | 0.051 | 0.057 | 0.084 | 0.113 | 0.157 |
| 3.12 | 0.054 | 0.076 | 0.095 | 0.137 | 0.175 | 0.208 |
| 3.38 | 0.115 | 0.128 | 0.160 | 0.204 | 0.243 | 0.253 |
| 3.62 | 0.193 | 0.197 | 0.229 | 0.263 | 0.284 | 0.277 |
| 3.88 | 0.250 | 0.258 | 0.271 | 0.289 | 0.287 | 0.284 |
| 4.12 | 0.277 | 0.286 | 0.279 | 0.287 | 0.287 | 0.282 |
| 4.38 | 0.277 | 0.293 | 0.275 | 0.285 | 0.295 | 0.279 |
| 4.62 | 0.281 | 0.288 | 0.292 | 0.294 | 0.306 | 0.268 |
| 4.88 | 0.286 | 0.281 | 0.324 | 0.306 | 0.300 | 0.245 |
| 5.12 | 0.303 | 0.295 | 0.331 | 0.299 | 0.271 | 0.232 |
| 5.38 | 0.320 | 0.302 | 0.305 | 0.277 | 0.253 | 0.236 |
| 5.62 | 0.310 | 0.277 | 0.271 | 0.274 | 0.267 | 0.221 |
| 5.88 | 0.267 | 0.254 | 0.273 | 0.278 | 0.237 | 0.166 |
| 6.12 | 0.263 | 0.281 | 0.283 | 0.215 | 0.140 | 0.102 |
| 6.38 | 0.319 | 0.290 | 0.200 | 0.105 | 0.067 | 0.062 |
| 6.62 | 0.242 | 0.176 | 0.077 | 0.041 | 0.037 | 0.043 |
| 6.88 | 0.052 | 0.049 | 0.022 | 0.021 | 0.025 | 0.033 |
| 7.12 | 0.003 | 0.009 | 0.011 | 0.016 | 0.019 | 0.027 |
| 7.38 | 0.000 | 0.003 | 0.008 | 0.013 | 0.016 | 0.022 |
| 7.62 | 0.000 | 0.002 | 0.006 | 0.010 | 0.013 | 0.018 |
| 7.88 | 0.000 | 0.002 | 0.005 | 0.009 | 0.012 | 0.016 |
| 8.12 | 0.000 | 0.002 | 0.005 | 0.008 | 0.010 | 0.014 |

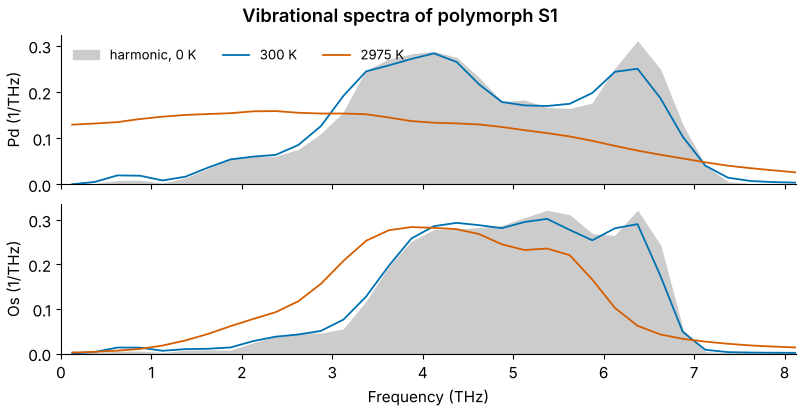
Each element's vibrational spectrum in polymorph S1, from its velocities at 300 and 2975 K, over the harmonic spectrum of the same box at 0 K (grey). Each curve has an area of 1.

Each element's mean frequency is the first moment of its spectrum before smoothing, from 0.2 THz to a quarter above the highest harmonic mode. Broad tails count in it, so it can rise while the peaks fall. The table has it in THz, with the error from the scatter between parts of the run, and its change from the harmonic one.

| Element | Harmonic | 300 K | 975 K | 1650 K | 2300 K | 2975 K |
| --- | --- | --- | --- | --- | --- | --- |
| Pd | 4.68 | 4.59 ± 0.01 (−2.0%) | 4.49 ± 0.01 (−4.1%) | 4.31 ± 0.01 (−8.0%) | 4.14 ± 0.02 (−11.5%) | 3.50 ± 0.02 (−25.2%) |
| Os | 4.98 | 4.89 ± 0.01 (−1.8%) | 4.80 ± 0.01 (−3.7%) | 4.65 ± 0.01 (−6.7%) | 4.52 ± 0.01 (−9.1%) | 4.33 ± 0.02 (−13.0%) |



Further known sources of error: the dynamics' short sampling or drift.
